# Charges and bonding: Mg3TeI10, polymorph S1

The nominal charges in Mg3TeI10 are Mg +2, Te +4 and I -1.

It is one ordered structure, in space group P-1.

Bader's analysis divides space at the surfaces across which the electron density has no gradient, so that each nucleus has a basin. The basins were found in the density of all electrons, rebuilt from the projector-augmented waves, with the weights of Yu and Trinkle in critic2. The smooth valence density was then added up in them, since a grid can't resolve the cusps at the nuclei.

The cell has 28 atoms, and these vectors in Å, which fix the axes x, y and z and all fractional coordinates: a₁ = (7.2246, -0.0003, -0.0144); a₂ = (-3.6127, 10.4397, -0.0060); a₃ = (-2.4124, -4.1951, 13.8016). The density is that of r²SCAN+rVV10 in VASP at 600 eV, on a 4×3×2 mesh of k-points, and is tabulated on a grid of 128×192×250 points.

```
       N       E                     dE             d eps       ncg     rms          rms(c)
DAV:   1    -0.584862030388E+03   -0.58486E+03   -0.58898E+00  3405   0.731E+00    0.543E+00
DAV:   2    -0.584675060673E+03    0.18697E+00   -0.57234E-01  3780   0.198E+00    0.644E+00
DAV:   3    -0.584673879969E+03    0.11807E-02   -0.70008E-02  4395   0.544E-01    0.508E+00
DAV:   4    -0.584652321929E+03    0.21558E-01   -0.49029E-02  3795   0.563E-01    0.119E+00
DAV:   5    -0.584653580795E+03   -0.12589E-02   -0.15706E-02  4050   0.255E-01    0.483E-01
DAV:   6    -0.584653443950E+03    0.13684E-03   -0.48950E-04  4140   0.557E-02    0.398E-01
DAV:   7    -0.584653291989E+03    0.15196E-03   -0.39594E-04  4245   0.522E-02    0.123E-01
DAV:   8    -0.584653307139E+03   -0.15150E-04   -0.33998E-04  4035   0.400E-02    0.106E-01
DAV:   9    -0.584653300973E+03    0.61654E-05   -0.37044E-05  3780   0.163E-02
   1 F= -.58465330E+03 E0= -.58465330E+03  d E =-.200574E-15
```

This is critic2's table, with the atoms in order of atomic number. Volumes are in bohr³, each of 0.14818 Å³. The last column has the valence electrons in each basin, and the columns cp, ncp and mult, which label the sites, aren't used. Nor are Pop and Lap, the sums of the whole density and its Laplacian, which the cusps spoil.

```
* Integrated atomic properties
# Integrable properties 1 to 4
# Id   cp   ncp   Name  Z   mult     Volume            Pop             Lap          electrons
  1    1    1      Mg   12  --   4.57049940E+01  1.02911846E+01 -1.75615477E-01  3.68376216E-01
  2    2    2      Mg   12  --   4.57600283E+01  1.03169420E+01 -5.63568645E-02  3.68175851E-01
  3    3    2      Mg   12  --   4.57600283E+01  1.03169420E+01 -5.63568646E-02  3.68175851E-01
  4    4    3      Mg   12  --   4.57386512E+01  1.11232471E+01 -4.68079912E-01  3.68308203E-01
  5    5    4      Mg   12  --   4.55605607E+01  1.11255166E+01  6.60976987E-01  3.70807077E-01
  6    6    1      Mg   12  --   4.57049940E+01  1.02911846E+01 -1.75615477E-01  3.68376216E-01
  7    7    5      Te   52  --   1.60346744E+02  4.96726690E+01  1.19392753E-01  5.11354278E+00
  8    8    5      Te   52  --   1.60346744E+02  4.96726690E+01  1.19392753E-01  5.11354278E+00
  9    9    6      I    53  --   3.23379251E+02  5.22366780E+01 -3.25362482E-01  7.81491644E+00
  10   10   7      I    53  --   3.26630326E+02  5.21800925E+01 -8.60309508E-01  7.81318371E+00
  11   11   8      I    53  --   3.21859149E+02  5.15286754E+01  1.06314850E+00  7.18354611E+00
  12   12   6      I    53  --   3.23379251E+02  5.22366780E+01 -3.25362481E-01  7.81491644E+00
  13   13   9      I    53  --   3.21433965E+02  5.16335251E+01  4.94704340E-01  7.18228296E+00
  14   14   10     I    53  --   3.19988695E+02  5.20190845E+01  1.81463708E+00  7.43292228E+00
  15   15   11     I    53  --   3.05167381E+02  5.29129856E+01  1.05292239E+00  7.47592384E+00
  16   16   12     I    53  --   3.20903497E+02  5.19930393E+01 -7.21966335E-01  7.43666279E+00
  17   17   13     I    53  --   3.22953205E+02  5.62073266E+01 -9.34551906E-01  7.81257557E+00
  18   18   12     I    53  --   3.20903497E+02  5.19930393E+01 -7.21966336E-01  7.43666279E+00
  19   19   10     I    53  --   3.19988695E+02  5.20190845E+01  1.81463708E+00  7.43292228E+00
  20   20   9      I    53  --   3.21433965E+02  5.16335251E+01  4.94704341E-01  7.18228296E+00
  21   21   13     I    53  --   3.22953205E+02  5.62073266E+01 -9.34551906E-01  7.81257557E+00
  22   22   8      I    53  --   3.21859149E+02  5.15286754E+01  1.06314850E+00  7.18354611E+00
  23   23   11     I    53  --   3.05167381E+02  5.29129856E+01  1.05292239E+00  7.47592384E+00
  24   24   7      I    53  --   3.26630326E+02  5.21800925E+01 -8.60309508E-01  7.81318371E+00
  25   25   14     I    53  --   3.26573276E+02  5.23413952E+01  2.64751162E+00  7.81341167E+00
  26   26   14     I    53  --   3.26573276E+02  5.23413952E+01  2.64751162E+00  7.81341167E+00
  27   27   15     I    53  --   3.23411331E+02  5.79304022E+01 -4.21460264E+00  7.81492205E+00
  28   28   15     I    53  --   3.23411331E+02  5.79304022E+01 -4.21460264E+00  7.81492205E+00
------------------------------------------------------------------------------------------------
  Sum                            7.01952290E+03  1.22477676E+03 -2.58739696E-10  1.64000000E+02
```

critic2 took 11.8 s, reading the grids included, with 16 threads (Intel(R) Xeon(R) Processor).

The basins hold 164.000 of the cell's 164 valence electrons, and fill 1040.19 of its 1040.19 Å³. An atom's charge is the valence count that the calculation gives it, less the electrons N in its basin. Its radius is that of a sphere of the basin's volume.

| Site | Atoms | Fractional position | Valence | N | Charge (e) | Volume (Å³) | Radius (Å) |
| --- | --- | --- | --- | --- | --- | --- | --- |
| Mg1 | 2 | 0.399 0.800 0.499 | 2 | 0.368 | +1.632 | 6.77 | 1.17 |
| Mg2 | 2 | 0.801 0.600 0.499 | 2 | 0.368 | +1.632 | 6.78 | 1.17 |
| Mg3 | 1 | 0.000 0.000 0.500 | 2 | 0.368 | +1.632 | 6.78 | 1.17 |
| Mg4 | 1 | 0.000 0.000 0.000 | 2 | 0.371 | +1.629 | 6.75 | 1.17 |
| Te | 2 | 0.386 0.773 0.000 | 6 | 5.114 | +0.886 | 23.76 | 1.78 |
| I1 | 2 | 0.198 0.649 0.619 | 7 | 7.815 | -0.815 | 47.92 | 2.25 |
| I2 | 2 | 0.401 0.551 0.379 | 7 | 7.813 | -0.813 | 48.40 | 2.26 |
| I3 | 2 | 0.526 0.649 0.126 | 7 | 7.184 | -0.184 | 47.69 | 2.25 |
| I4 | 2 | 0.928 0.453 0.126 | 7 | 7.182 | -0.182 | 47.63 | 2.25 |
| I5 | 2 | 0.332 0.249 0.124 | 7 | 7.433 | -0.433 | 47.42 | 2.25 |
| I6 | 2 | 0.752 0.052 0.127 | 7 | 7.476 | -0.476 | 45.22 | 2.21 |
| I7 | 2 | 0.866 0.148 0.876 | 7 | 7.437 | -0.437 | 47.55 | 2.25 |
| I8 | 2 | 0.203 0.152 0.380 | 7 | 7.813 | -0.813 | 47.86 | 2.25 |
| I9 | 2 | 0.000 0.249 0.622 | 7 | 7.813 | -0.813 | 48.39 | 2.26 |
| I10 | 2 | 0.603 0.953 0.380 | 7 | 7.815 | -0.815 | 47.92 | 2.25 |

For an error bar the charges were found again in r²SCAN with lighter settings: 500 eV, a 2×1×1 mesh, a grid of 100×160×216 points and no rVV10.

```
* Integrated atomic properties
# Integrable properties 1 to 4
# Id   cp   ncp   Name  Z   mult     Volume            Pop             Lap          electrons
  1    1    1      Mg   12  --   4.57611264E+01  1.07230353E+01 -3.28400549E-01  3.67953707E-01
  2    2    2      Mg   12  --   4.58164295E+01  1.09856747E+01 -5.17229001E-01  3.67773246E-01
  3    3    2      Mg   12  --   4.58164295E+01  1.09856747E+01 -5.17229001E-01  3.67773246E-01
  4    4    3      Mg   12  --   4.57885721E+01  1.19166919E+01 -4.60933471E-01  3.67812141E-01
  5    5    4      Mg   12  --   4.56515892E+01  1.19187771E+01  1.86268645E+00  3.70085570E-01
  6    6    1      Mg   12  --   4.57611264E+01  1.07230353E+01 -3.28400549E-01  3.67953707E-01
  7    7    5      Te   52  --   1.60279913E+02  4.95407204E+01 -3.58031413E-02  5.11261081E+00
  8    8    5      Te   52  --   1.60279913E+02  4.95407204E+01 -3.58031414E-02  5.11261081E+00
  9    9    6      I    53  --   3.23412694E+02  5.90195852E+01 -3.82581321E+00  7.81633265E+00
  10   10   7      I    53  --   3.26609420E+02  5.61726739E+01  3.10534480E+00  7.81338404E+00
  11   11   8      I    53  --   3.21753689E+02  5.15078255E+01 -2.50912998E+00  7.17965213E+00
  12   12   6      I    53  --   3.23412694E+02  5.90195852E+01 -3.82581321E+00  7.81633265E+00
  13   13   9      I    53  --   3.21502112E+02  5.15365727E+01  1.89145310E+00  7.18287050E+00
  14   14   10     I    53  --   3.19865201E+02  5.20185937E+01 -1.77707267E+00  7.43251873E+00
  15   15   11     I    53  --   3.05147641E+02  5.17884123E+01  1.38864456E+00  7.47648776E+00
  16   16   12     I    53  --   3.20975746E+02  5.15781159E+01 -2.21678070E+00  7.43786858E+00
  17   17   13     I    53  --   3.22930883E+02  5.25539364E+01  9.30627283E-01  7.81289731E+00
  18   18   12     I    53  --   3.20975746E+02  5.15781159E+01 -2.21678070E+00  7.43786858E+00
  19   19   10     I    53  --   3.19865201E+02  5.20185937E+01 -1.77707267E+00  7.43251873E+00
  20   20   9      I    53  --   3.21502112E+02  5.15365727E+01  1.89145310E+00  7.18287050E+00
  21   21   13     I    53  --   3.22930883E+02  5.25539364E+01  9.30627283E-01  7.81289731E+00
  22   22   8      I    53  --   3.21753689E+02  5.15078255E+01 -2.50912998E+00  7.17965213E+00
  23   23   11     I    53  --   3.05147641E+02  5.17884123E+01  1.38864456E+00  7.47648776E+00
  24   24   7      I    53  --   3.26609420E+02  5.61726739E+01  3.10534480E+00  7.81338404E+00
  25   25   14     I    53  --   3.26564314E+02  5.26710245E+01  1.14022781E+00  7.81495421E+00
  26   26   14     I    53  --   3.26564314E+02  5.26710245E+01  1.14022781E+00  7.81495421E+00
  27   27   15     I    53  --   3.23422200E+02  5.21145505E+01  2.05305520E+00  7.81574777E+00
  28   28   15     I    53  --   3.23422200E+02  5.21145505E+01  2.05305520E+00  7.81574777E+00
------------------------------------------------------------------------------------------------
  Sum                            7.01952290E+03  1.22825691E+03 -1.15147003E-10  1.64000001E+02
```

critic2 took 8.2 s, reading the grids included, with 16 threads (Intel(R) Xeon(R) Processor).

Then they were found with those settings in the hybrid HSE06.

```
       N       E                     dE             d eps       ncg     rms          rms(c)
DAV:   1    -0.795246031063E+02   -0.79525E+02   -0.32894E+00   540   0.570E+00    0.871E-01
DAV:   2    -0.795497935507E+02   -0.25190E-01   -0.14933E-01   660   0.861E-01    0.741E-01
DAV:   3    -0.795453626559E+02    0.44309E-02   -0.10357E-02   750   0.240E-01    0.580E-01
DAV:   4    -0.795429812174E+02    0.23814E-02   -0.32351E-03   600   0.123E-01    0.430E-01
DAV:   5    -0.795419745234E+02    0.10067E-02   -0.13729E-03   540   0.758E-02    0.323E-01
DAV:   6    -0.795414778256E+02    0.49670E-03   -0.44688E-04   450   0.493E-02    0.244E-01
DAV:   7    -0.795412201835E+02    0.25764E-03   -0.21017E-04   390   0.374E-02    0.184E-01
DAV:   8    -0.795410847682E+02    0.13542E-03   -0.11451E-04   390   0.301E-02    0.138E-01
DAV:   9    -0.795410122884E+02    0.72480E-04   -0.67306E-05   390   0.243E-02    0.104E-01
DAV:  10    -0.795409728016E+02    0.39487E-04   -0.44833E-05   390   0.207E-02    0.780E-02
DAV:  11    -0.795409507538E+02    0.22048E-04   -0.30874E-05   360   0.177E-02    0.585E-02
DAV:  12    -0.795409377084E+02    0.13045E-04   -0.23056E-05   420   0.151E-02    0.439E-02
DAV:  13    -0.795409294552E+02    0.82532E-05   -0.16785E-05   360   0.131E-02    0.330E-02
DAV:  14    -0.795409237613E+02    0.56939E-05   -0.12717E-05   390   0.112E-02
   1 F= -.79540924E+02 E0= -.79540924E+02  d E =-.865295E-11
```

```
* Integrated atomic properties
# Integrable properties 1 to 4
# Id   cp   ncp   Name  Z   mult     Volume            Pop             Lap          electrons
  1    1    1      Mg   12  --   4.64319154E+01  1.07408485E+01 -2.64009780E-01  3.84490831E-01
  2    2    2      Mg   12  --   4.64897548E+01  1.10035068E+01 -3.97757842E-01  3.84321452E-01
  3    3    2      Mg   12  --   4.64897545E+01  1.10035068E+01 -3.97758481E-01  3.84321437E-01
  4    4    3      Mg   12  --   4.64611582E+01  1.19345176E+01 -3.54858296E-01  3.84314724E-01
  5    5    4      Mg   12  --   4.63128195E+01  1.19359680E+01  2.02770873E+00  3.86253062E-01
  6    6    1      Mg   12  --   4.64319149E+01  1.07408485E+01 -2.64008303E-01  3.84490828E-01
  7    7    5      Te   52  --   1.59635592E+02  4.95078934E+01 -7.41465367E-02  5.08031315E+00
  8    8    5      Te   52  --   1.59635594E+02  4.95078933E+01 -7.41454882E-02  5.08031318E+00
  9    9    6      I    53  --   3.22985493E+02  5.90106387E+01 -3.44795905E+00  7.80669142E+00
  10   10   7      I    53  --   3.26340522E+02  5.61655927E+01  3.10479391E+00  7.80558324E+00
  11   11   8      I    53  --   3.21445070E+02  5.15041185E+01 -2.48296497E+00  7.17730930E+00
  12   12   6      I    53  --   3.22985487E+02  5.90106389E+01 -3.44795379E+00  7.80669151E+00
  13   13   9      I    53  --   3.21130273E+02  5.15325766E+01  1.60196395E+00  7.18025419E+00
  14   14   10     I    53  --   3.19940484E+02  5.20219270E+01 -1.72924731E+00  7.43719016E+00
  15   15   11     I    53  --   3.06037642E+02  5.18091140E+01  1.35235804E+00  7.49833086E+00
  16   16   12     I    53  --   3.21117956E+02  5.15818182E+01 -2.14017441E+00  7.44289878E+00
  17   17   13     I    53  --   3.22524586E+02  5.25459403E+01  7.31470472E-01  7.80417144E+00
  18   18   12     I    53  --   3.21117957E+02  5.15818183E+01 -2.14017931E+00  7.44289860E+00
  19   19   10     I    53  --   3.19940475E+02  5.20219271E+01 -1.72925046E+00  7.43718997E+00
  20   20   9      I    53  --   3.21130271E+02  5.15325766E+01  1.60195782E+00  7.18025428E+00
  21   21   13     I    53  --   3.22524587E+02  5.25459402E+01  7.31467714E-01  7.80417147E+00
  22   22   8      I    53  --   3.21445072E+02  5.15041183E+01 -2.48295769E+00  7.17730948E+00
  23   23   11     I    53  --   3.06037641E+02  5.18091142E+01  1.35236630E+00  7.49833079E+00
  24   24   7      I    53  --   3.26340518E+02  5.61655928E+01  3.10477876E+00  7.80558309E+00
  25   25   14     I    53  --   3.26291721E+02  5.26636579E+01  9.37724693E-01  7.80686519E+00
  26   26   14     I    53  --   3.26291726E+02  5.26636578E+01  9.37728686E-01  7.80686534E+00
  27   27   15     I    53  --   3.23003452E+02  5.21058085E+01  1.97152377E+00  7.80629632E+00
  28   28   15     I    53  --   3.23003462E+02  5.21058084E+01  1.97152888E+00  7.80629648E+00
------------------------------------------------------------------------------------------------
  Sum                            7.01952290E+03  1.22825737E+03 -1.03090203E-10  1.64000001E+02
```

The error bar is the root of the sum of the squares of the two changes in each element's mean. It covers the settings and the choice between these two functionals, and not the choice of how to divide space.

| Element | First run (e) | Lighter settings (e) | HSE06 (e) | ± |
| --- | --- | --- | --- | --- |
| Mg | +1.631 | +1.632 | +1.615 | 0.016 |
| Te | +0.886 | +0.887 | +0.920 | 0.032 |
| I | -0.578 | -0.578 | -0.577 | 0.002 |

Hirshfeld's rule divides space otherwise. It shares the density at each point among the atoms in proportion to their free, neutral densities, and usually gives smaller charges. Here it was applied to the smooth valence density of the first run.

```
* Integrated atomic properties
# Integrable properties 1 to 4
# Id   cp   ncp   Name  Z   mult     Volume            Pop             Lap          electrons
  1    1    1      Mg   12  --   1.51894212E+02  1.17045346E+01  1.75763692E+00  1.76294741E+00
  2    2    2      Mg   12  --   1.51964141E+02  1.17299171E+01  1.75190361E+00  1.76238916E+00
  3    3    2      Mg   12  --   1.51964141E+02  1.17299171E+01  1.75190361E+00  1.76238916E+00
  4    4    3      Mg   12  --   1.51848427E+02  1.25363795E+01  1.75577186E+00  1.76266841E+00
  5    5    4      Mg   12  --   1.54409014E+02  1.25638177E+01  1.82164515E+00  1.78952167E+00
  6    6    1      Mg   12  --   1.51894212E+02  1.17045346E+01  1.75763692E+00  1.76294741E+00
  7    7    5      Te   52  --   2.02964970E+02  5.02229335E+01  7.21846538E-01  5.66966202E+00
  8    8    5      Te   52  --   2.02964970E+02  5.02229335E+01  7.21846538E-01  5.66966202E+00
  9    9    6      I    53  --   2.72284695E+02  5.15306100E+01 -8.65105953E-01  7.11830939E+00
  10   10   7      I    53  --   2.73329833E+02  5.14784315E+01 -8.73876533E-01  7.12077114E+00
  11   11   8      I    53  --   3.11229575E+02  5.14072020E+01 -1.54877680E-01  7.06037878E+00
  12   12   6      I    53  --   2.72284695E+02  5.15306100E+01 -8.65105953E-01  7.11830939E+00
  13   13   9      I    53  --   3.11530110E+02  5.15135909E+01 -1.55393123E-01  7.06066772E+00
  14   14   10     I    53  --   2.94240017E+02  5.16915736E+01 -4.22067792E-01  7.10772993E+00
  15   15   11     I    53  --   2.76845875E+02  5.25304439E+01 -5.01331419E-01  7.09621752E+00
  16   16   12     I    53  --   2.94209256E+02  5.16621080E+01 -4.22873768E-01  7.10802619E+00
  17   17   13     I    53  --   2.70643047E+02  5.55024109E+01 -8.78613789E-01  7.11703527E+00
  18   18   12     I    53  --   2.94209256E+02  5.16621080E+01 -4.22873768E-01  7.10802619E+00
  19   19   10     I    53  --   2.94240017E+02  5.16915736E+01 -4.22067792E-01  7.10772993E+00
  20   20   9      I    53  --   3.11530110E+02  5.15135909E+01 -1.55393123E-01  7.06066772E+00
  21   21   13     I    53  --   2.70643047E+02  5.55024109E+01 -8.78613789E-01  7.11703527E+00
  22   22   8      I    53  --   3.11229575E+02  5.14072020E+01 -1.54877680E-01  7.06037878E+00
  23   23   11     I    53  --   2.76845875E+02  5.25304439E+01 -5.01331419E-01  7.09621752E+00
  24   24   7      I    53  --   2.73329833E+02  5.14784315E+01 -8.73876533E-01  7.12077114E+00
  25   25   14     I    53  --   2.73234985E+02  5.16398545E+01 -8.73993411E-01  7.12111848E+00
  26   26   14     I    53  --   2.73234985E+02  5.16398545E+01 -8.73993411E-01  7.12111848E+00
  27   27   15     I    53  --   2.72262012E+02  5.72246728E+01 -8.71962111E-01  7.11865187E+00
  28   28   15     I    53  --   2.72262012E+02  5.72246728E+01 -8.71962111E-01  7.11865187E+00
------------------------------------------------------------------------------------------------
  Sum                            7.01952290E+03  1.22477676E+03  2.06482498E-10  1.64000000E+02
```

critic2 took 17.5 s, reading the grids included, with 16 threads (Intel(R) Xeon(R) Processor).

| Element | Valence | Mean N | Hirshfeld charge (e) | Bader charge (e) |
| --- | --- | --- | --- | --- |
| Mg | 2 | 1.767 | +0.233 | +1.631 |
| Te | 6 | 5.670 | +0.330 | +0.886 |
| I | 7 | 7.103 | -0.103 | -0.578 |

The nominal charges are oxidation states that were assumed with the composition, and not calculated, so they need not be this structure's. Against them the mean Bader charges are Mg +1.63 for +2 (82%), Te +0.89 for +4 (22%) and I -0.58 for -1 (58%).

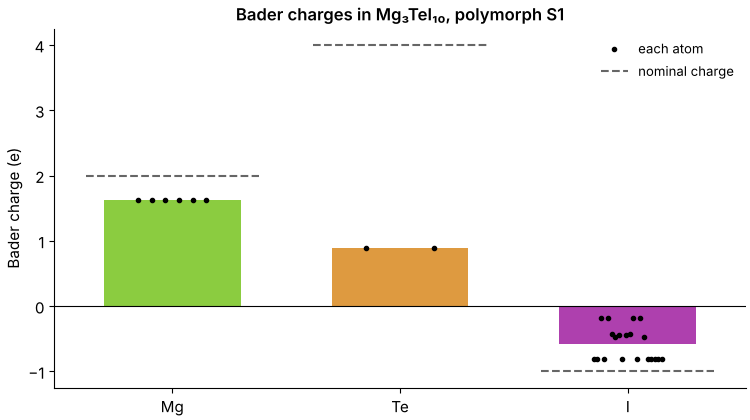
The Bader charge of each atom (dots) and each element's mean (bars), with the assumed nominal charges (dashed).

Neighbours are pairs with no third atom in the sphere that they span, and within 1.2 times either atom's nearest distance, with each distance scaled by the two covalent radii. A contact with under a fifth of the density of the densest one between the same elements is left out, as is one whose line dips twice. Along each pair's straight line the density of all electrons was interpolated, and its least value found. That lies close to the bond critical point of an unbent bond. It is low where closed shells touch, and higher where electrons are shared. Its place divides the distance into two radii.

| Pair | Distance (Å) | In the cell | Least density (e/Å³) | First radius (Å) | Second radius (Å) |
| --- | --- | --- | --- | --- | --- |
| Te–I3 | 2.766 | 2 | 0.469 | 1.36 | 1.41 |
| Te–I4 | 2.768 | 2 | 0.468 | 1.36 | 1.41 |
| Te–I5 | 2.971 | 2 | 0.336 | 1.43 | 1.54 |
| Te–I7 | 2.972 | 2 | 0.335 | 1.43 | 1.55 |
| Te–I6 | 3.235 | 2 | 0.212 | 1.55 | 1.68 |
| Te–I6 | 3.237 | 2 | 0.211 | 1.55 | 1.68 |
| Mg4–I6 | 2.885 | 2 | 0.147 | 1.01 | 1.88 |
| Mg2–I1 | 2.916 | 2 | 0.139 | 1.02 | 1.90 |
| Mg3–I10 | 2.916 | 2 | 0.140 | 1.02 | 1.90 |
| Mg2–I1 | 2.918 | 2 | 0.139 | 1.02 | 1.90 |
| Mg1–I10 | 2.919 | 2 | 0.139 | 1.02 | 1.90 |
| Mg1–I1 | 2.921 | 2 | 0.138 | 1.02 | 1.90 |
| Mg1–I10 | 2.922 | 2 | 0.138 | 1.02 | 1.90 |
| Mg2–I8 | 2.925 | 2 | 0.137 | 1.02 | 1.90 |
| Mg1–I8 | 2.926 | 2 | 0.136 | 1.02 | 1.90 |
| Mg3–I8 | 2.926 | 2 | 0.137 | 1.02 | 1.90 |
| Mg1–I2 | 2.932 | 2 | 0.135 | 1.03 | 1.91 |
| Mg2–I9 | 2.932 | 2 | 0.135 | 1.03 | 1.91 |
| Mg2–I2 | 2.933 | 2 | 0.134 | 1.03 | 1.91 |
| Mg1–I9 | 2.934 | 2 | 0.134 | 1.03 | 1.91 |
| Mg2–I2 | 2.937 | 2 | 0.133 | 1.03 | 1.91 |
| Mg3–I9 | 2.938 | 2 | 0.133 | 1.03 | 1.91 |
| Mg4–I7 | 2.940 | 2 | 0.133 | 1.03 | 1.91 |
| Mg4–I5 | 2.942 | 2 | 0.133 | 1.03 | 1.91 |

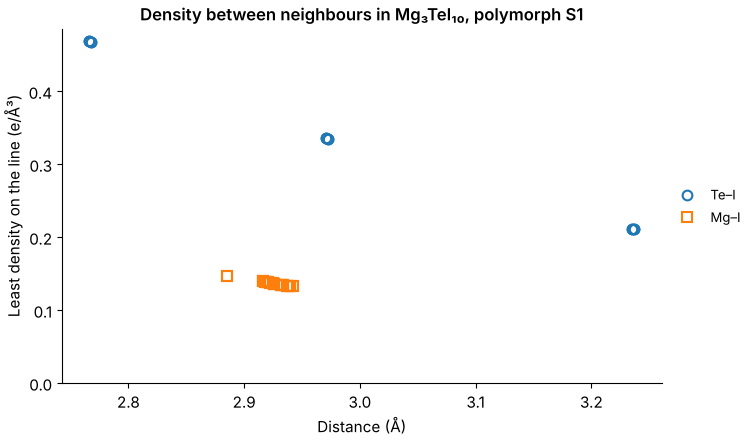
The least electron density on the straight line between each pair of neighbours, against their distance.

This is the density in e/Å³ along the densest contact of each pair of elements, against the share of the way from the first atom to the second.

| Share | Te–I, 2.77 Å | Mg–I, 2.88 Å |
| --- | --- | --- |
| 0.15 | 22.9 | 5.61 |
| 0.20 | 8.03 | 1.5 |
| 0.25 | 2.7 | 0.446 |
| 0.30 | 1.2 | 0.191 |
| 0.35 | 0.734 | 0.147 |
| 0.40 | 0.555 | 0.165 |
| 0.45 | 0.482 | 0.209 |
| 0.50 | 0.471 | 0.279 |
| 0.55 | 0.508 | 0.382 |
| 0.60 | 0.605 | 0.53 |
| 0.65 | 0.79 | 0.75 |
| 0.70 | 1.2 | 1.13 |
| 0.75 | 2.52 | 2.15 |
| 0.80 | 7.59 | 6.19 |
| 0.85 | 23.5 | 20.7 |

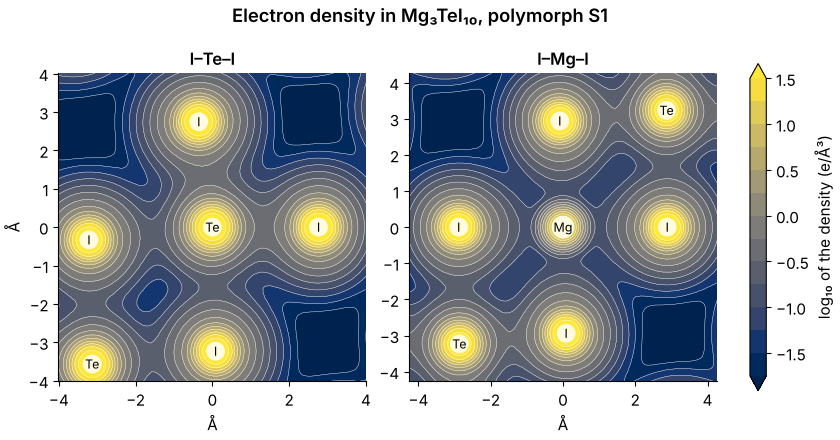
The density of all electrons in planes through I–Te–I and I–Mg–I, with contours a quarter of a decade apart. Atoms within 0.35 Å of a plane are labelled.

The electron localisation function, ELF, is near 1 where electrons pair, 0.5 in a uniform gas, and near 0 between closed shells. It was found from the smooth valence orbitals on a grid of 48×70×90 points, so it is only qualitative near a nucleus, and means nothing inside the cores. These are its values along the same lines.

| Share | Te–I | Mg–I |
| --- | --- | --- |
| 0.25 | 0.82 | 0.29 |
| 0.30 | 0.82 | 0.52 |
| 0.35 | 0.80 | 0.69 |
| 0.40 | 0.77 | 0.79 |
| 0.45 | 0.73 | 0.84 |
| 0.50 | 0.71 | 0.87 |
| 0.55 | 0.72 | 0.89 |
| 0.60 | 0.74 | 0.90 |
| 0.65 | 0.74 | 0.90 |
| 0.70 | 0.72 | 0.89 |
| 0.75 | 0.68 | 0.86 |

| Pair | Mean ELF where the density is least |
| --- | --- |
| Te–I | 0.56 |
| Mg–I | 0.67 |

Only the outer shell of Mg counts in this ELF, which raises it beside that element even where a bond is ionic. A high value there doesn't show covalent bonding.

Its maxima above 0.6 that lie over 0.45 Å from every nucleus mark bonding pairs, lone pairs, or the closed outer shell of an anion or a cation. One this close to a heavy atom can lie inside its core. In a void with almost no density the function is unreliable. Those over 0.5 Å beyond the nearest atom's covalent radius aren't listed. This is the highest beside each site.

| Nearest site | ELF | Fractional position | Distance (Å) | Next nearest | Its distance (Å) |
| --- | --- | --- | --- | --- | --- |
| I3 | 0.92 | 0.479 0.429 0.922 | 0.96 | Te | 3.05 |
| I4 | 0.92 | 0.000 0.514 0.922 | 1.00 | Te | 3.09 |
| I7 | 0.92 | 0.250 0.914 0.178 | 0.98 | Te | 3.20 |
| I5 | 0.92 | 0.604 0.771 0.822 | 0.96 | Te | 3.26 |
| Te | 0.92 | 0.458 0.843 0.022 | 0.74 | I6 | 2.52 |
| I10 | 0.91 | 0.562 0.929 0.311 | 0.96 | I7 | 3.50 |
| I1 | 0.91 | 0.771 0.314 0.311 | 0.97 | I6 | 3.45 |
| I8 | 0.91 | 0.167 0.129 0.311 | 0.96 | I6 | 3.40 |
| I2 | 0.91 | 0.646 0.486 0.689 | 0.94 | Mg2 | 3.48 |
| I9 | 0.91 | 0.042 0.271 0.689 | 0.92 | I3 | 3.50 |
| I6 | 0.91 | 0.729 0.071 0.189 | 0.93 | I10 | 3.47 |

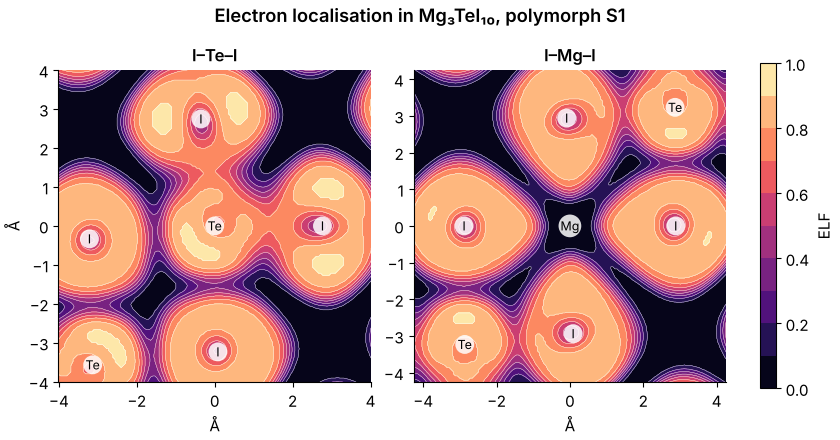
The electron localisation function of the valence electrons in planes through I–Te–I and I–Mg–I. Atoms within 0.35 Å of a plane are labelled, and values inside their cores mean nothing. Any specks or ragged edges where the density is low are numerical noise.

VASP averages an electron's electrostatic energy in the smooth density over a small sphere round each nucleus. Between atoms of one element, a lower energy tends to bind the core electrons more tightly. It isn't a core level, which also feels exchange and correlation, and the true shape of the atom's own shells inside its sphere. So calculated core levels can split by more or less. These are VASP's values in eV, with the atoms in order of atomic number.

```
 average (electrostatic) potential at core
       1 -42.4600       2 -42.4764       3 -42.4764       4 -42.4682       5 -42.2613
       6 -42.4600       7 -98.4059       8 -98.4059       9 -97.4665      10 -97.4986
      11 -97.6541      12 -97.4665      13 -97.6540      14 -97.4442      15 -97.6501
      16 -97.4433      17 -97.4857      18 -97.4433      19 -97.4442      20 -97.6540
      21 -97.4857      22 -97.6541      23 -97.6501      24 -97.4986      25 -97.4925
      26 -97.4925      27 -97.4636      28 -97.4636
```

| Site | Energy at the core (eV) | Below the element's mean (eV) | Madelung potential of the Bader charges (V) | Of the nominal charges (V) |
| --- | --- | --- | --- | --- |
| Mg1 | -42.460 | +0.03 | -9.42 | -13.06 |
| Mg2 | -42.476 | +0.04 | -9.44 | -13.22 |
| Mg3 | -42.468 | +0.03 | -9.40 | -13.02 |
| Mg4 | -42.261 | -0.17 | -10.30 | -11.01 |
| Te | -98.406 | 0.00 | -6.51 | -22.98 |
| I1 | -97.466 | -0.06 | +8.31 | +8.92 |
| I2 | -97.499 | -0.03 | +8.10 | +8.01 |
| I3 | -97.654 | +0.13 | -0.26 | +6.50 |
| I4 | -97.654 | +0.13 | -0.27 | +6.49 |
| I5 | -97.444 | -0.08 | +2.89 | +9.08 |
| I6 | -97.650 | +0.12 | +3.90 | +12.21 |
| I7 | -97.443 | -0.08 | +2.92 | +9.10 |
| I8 | -97.486 | -0.04 | +8.31 | +8.87 |
| I9 | -97.493 | -0.03 | +8.11 | +8.06 |
| I10 | -97.464 | -0.06 | +8.32 | +8.99 |

The Madelung potentials are Ewald sums over point charges at the other nuclei. A higher one binds electrons more tightly, but it leaves out the atom's own charge and the shapes of its neighbours, so it need not follow small shifts. Their energy, E = ½ Σ qV, is -3.23 eV per atom with the Bader charges and -9.10 with the nominal ones.
